# The vibrations of Ca2Mn2Al6Fe5HgO20

The nominal charges in Ca2Mn2Al6Fe5HgO20 are Ca +2, Mn +3, Al +3, Fe +2, Hg +2 and O -2. These are the harmonic vibrations of its low states, in a learned interatomic potential.

## S1, at 0.0 meV/atom

Harmonic phonons, in a supercell of 108 atoms: the mean frequency is 11.78 THz and the highest 28.80 THz.
This small supercell only interpolates most wave vectors, so imaginary modes in it are weak evidence of instability. They came out at q = (0, 0.5, 0.5), 0.41i THz (its cell is too large to follow); q = (0, 0.5, 0), 0.31i THz (its cell is too large to follow).
The zero-point energy is 73.0 meV/atom. The vibrational free energy is 48.7 meV/atom at 300 K and -146.0 at 900 K, with entropies of 2.12 and 5.01 k per atom.

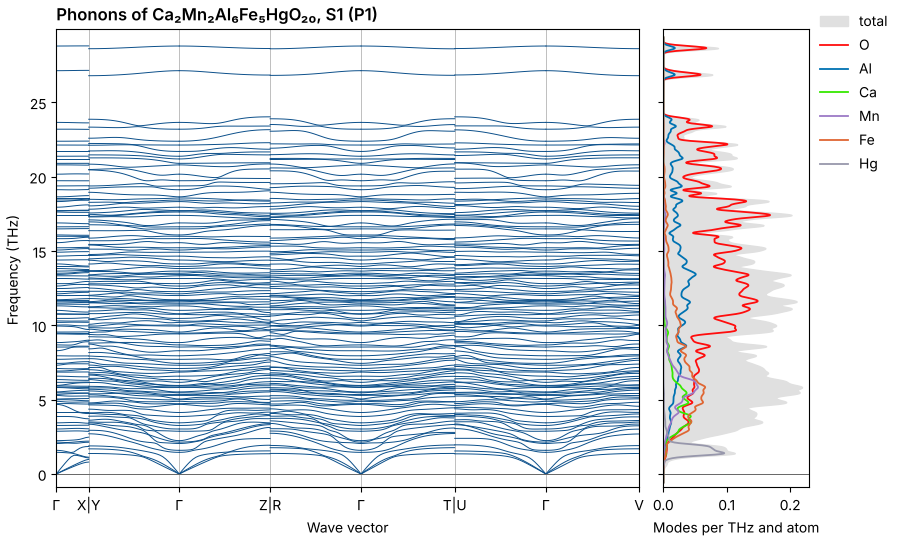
The phonon dispersion of S1, the lowest state, and its density of states by element, from finite displacements in a supercell of 1152 atoms in the learned potential, with no splitting of longitudinal and transverse optical modes at Γ. No branch is imaginary. The search's smaller supercell had given 0.41i THz at q = (0, 0.5, 0.5), which this one doesn't bear out. The top tenth of the frequency range, which ends near 28.8 THz, is 77% O and 22% Al by kinetic energy, and the lowest 15% of the modes are 26% Fe, 20% O, 19% Ca and 18% Hg.

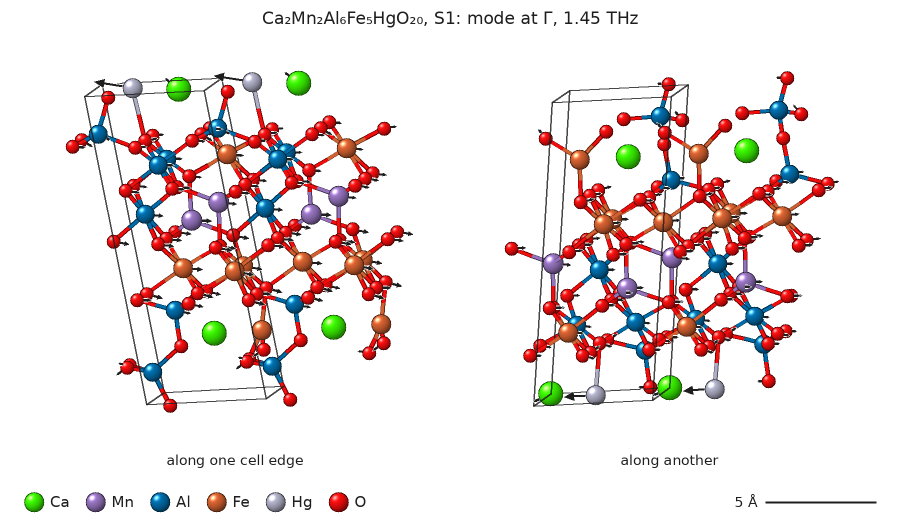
The lowest optical mode at Γ, in S1: 1.45 THz (48 cm⁻¹). By kinetic energy it is 73% Hg. The arrows give the atoms' displacements, much enlarged and seen along two edges of the cell. Those under 15% of the largest are left out.

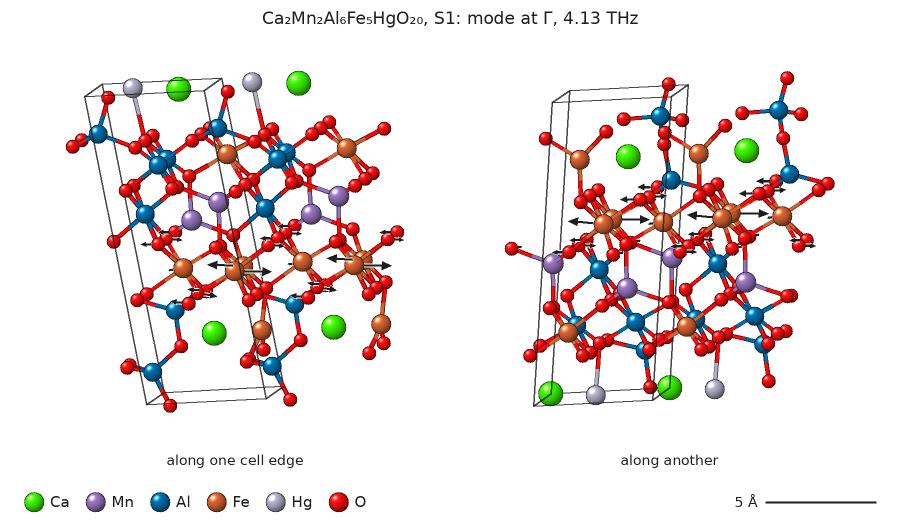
The mode at Γ in which Fe carries most of the motion, in S1: 4.13 THz (138 cm⁻¹). By kinetic energy it is 89% Fe and 10% O. The arrows give the atoms' displacements, much enlarged and seen along two edges of the cell. Those under 15% of the largest are left out.

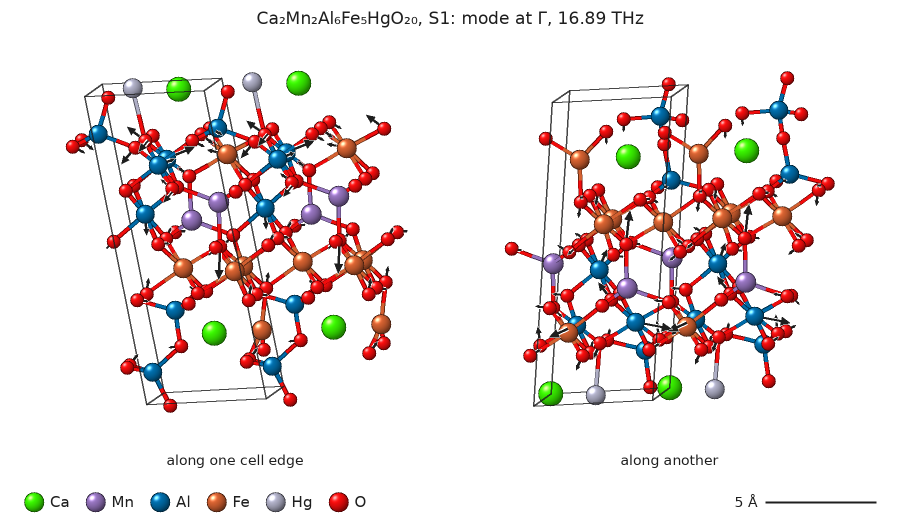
The mode at Γ in which Al carries most of the motion, in S1: 16.89 THz (563 cm⁻¹). By kinetic energy it is 54% Al and 38% O. The arrows give the atoms' displacements, much enlarged and seen along two edges of the cell. Those under 15% of the largest are left out.

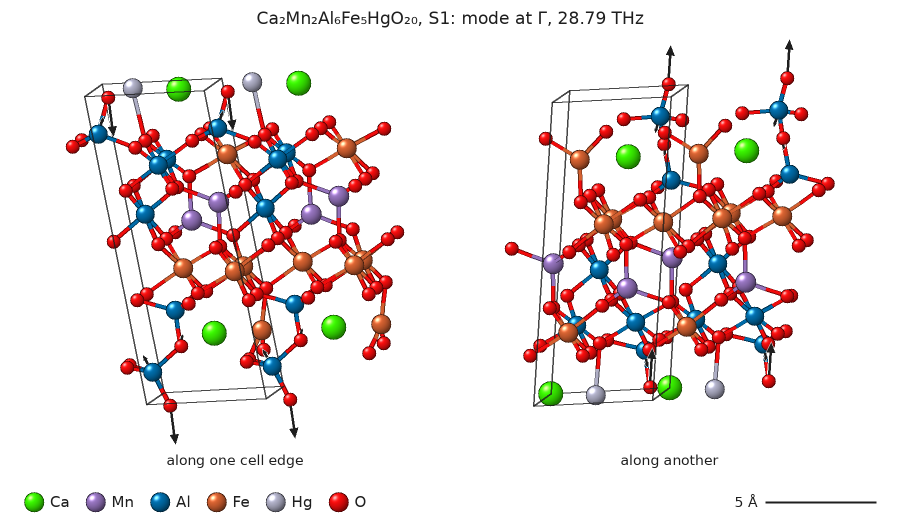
The highest mode at Γ, in S1: 28.79 THz (960 cm⁻¹). By kinetic energy it is 78% O and 22% Al. The arrows give the atoms' displacements, much enlarged and seen along two edges of the cell. Those under 15% of the largest are left out.
